# Thermoelectric transport: MoXeO3, polymorph S112

The bands are VASP's, in r²SCAN, with a Hubbard U where the polymorph has one.

The nominal charges in MoXeO3 are Mo +4, Xe +2 and O -2.

## Thermoelectric transport in MoXeO3 (S112)

The values are those of state S112, which stands for the polymorph. The bands, and any rates of scattering, are those of the calculation of the carriers.

### From the bands alone

The Seebeck coefficient S is the mean entropy that a carrier takes with it, over its charge. It depends on how the time between collisions changes with energy, and not on its size, so with few carriers, all of one kind, the bands nearly settle it. Rigid bands are filled to each doping. Two simple models show how much it hangs on the scattering: one time for all carriers, and a rate in proportion to the density of states, as sound waves give. σ/τ is the conductivity for each second of that one time. A mean S is tr(σS)/tr σ, in which each direction counts by its conductivity, so off-diagonal terms can put it outside the three entries shown. The second model's rate can turn the sign of S, which is that model's doing and no prediction. Where heat excites about as many carriers as the doping gives, electrons and holes cancel in S, which then hangs on the gap and on the ratio of their times.

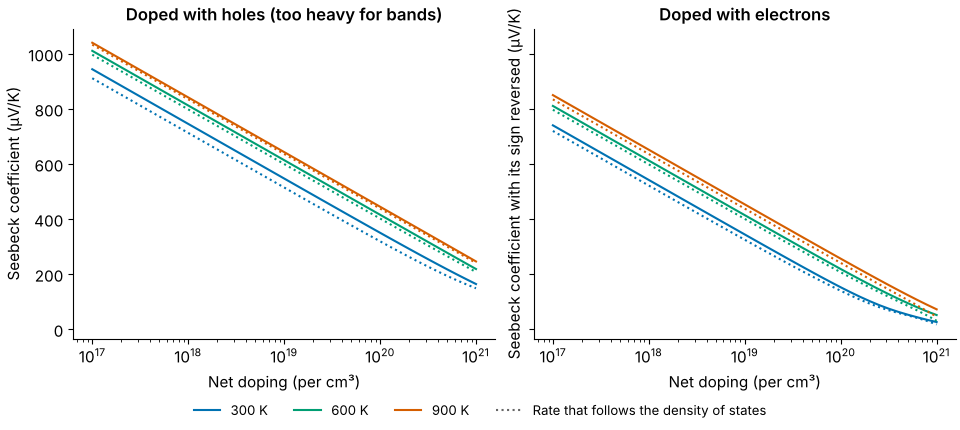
The Seebeck coefficient of MoXeO3 (S112) from its bands alone, for grains side by side. Solid lines give every carrier the same time between collisions, and dotted ones a rate of scattering in proportion to the density of states. Where the carriers are too heavy for bands, the values are only formal.

With holes, which are too heavy for band transport, so that these are formal values, BoltzTraP2's sums give the following, with S in μV/K:

| T (K) | Net doping per cm³ | Fermi level into the band (eV) | S xx | S yy | S zz | Mean S | Mean S in the second model | σ/τ (S/(m s)) |
| --- | --- | --- | --- | --- | --- | --- | --- | --- |
| 300 | 10¹⁷ | −0.234 | +934 | +956 | +896 | +944 | +911 | 8.12×10¹³ |
| 300 | 3×10¹⁷ | −0.206 | +839 | +861 | +802 | +849 | +817 | 2.44×10¹⁴ |
| 300 | 10¹⁸ | −0.175 | +735 | +758 | +698 | +746 | +713 | 8.12×10¹⁴ |
| 300 | 3×10¹⁸ | −0.147 | +641 | +663 | +603 | +651 | +618 | 2.44×10¹⁵ |
| 300 | 10¹⁹ | −0.115 | +537 | +560 | +499 | +547 | +515 | 8.10×10¹⁵ |
| 300 | 3×10¹⁹ | −0.087 | +442 | +466 | +405 | +453 | +421 | 2.42×10¹⁶ |
| 300 | 10²⁰ | −0.055 | +338 | +364 | +301 | +350 | +320 | 7.95×10¹⁶ |
| 300 | 3×10²⁰ | −0.024 | +243 | +276 | +206 | +259 | +232 | 2.29×10¹⁷ |
| 300 | 10²¹ | +0.014 | +137 | +191 | +101 | +164 | +149 | 6.85×10¹⁷ |
| 600 | 10¹⁷ | −0.516 | +985 | +1030 | +949 | +1011 | +997 | 5.79×10¹³ |
| 600 | 3×10¹⁷ | −0.460 | +891 | +936 | +855 | +916 | +902 | 1.74×10¹⁴ |
| 600 | 10¹⁸ | −0.397 | +787 | +832 | +751 | +813 | +798 | 5.79×10¹⁴ |
| 600 | 3×10¹⁸ | −0.340 | +692 | +737 | +656 | +718 | +704 | 1.74×10¹⁵ |
| 600 | 10¹⁹ | −0.278 | +589 | +634 | +553 | +614 | +600 | 5.78×10¹⁵ |
| 600 | 3×10¹⁹ | −0.221 | +494 | +539 | +458 | +520 | +505 | 1.73×10¹⁶ |
| 600 | 10²⁰ | −0.158 | +390 | +435 | +354 | +416 | +402 | 5.74×10¹⁶ |
| 600 | 3×10²⁰ | −0.100 | +295 | +341 | +259 | +322 | +309 | 1.70×10¹⁷ |
| 600 | 10²¹ | −0.030 | +191 | +238 | +153 | +219 | +208 | 5.40×10¹⁷ |
| 900 | 10¹⁷ | −0.813 | +1022 | +1052 | +990 | +1040 | +1033 | 4.62×10¹³ |
| 900 | 3×10¹⁷ | −0.728 | +928 | +957 | +896 | +946 | +939 | 1.39×10¹⁴ |
| 900 | 10¹⁸ | −0.634 | +824 | +854 | +792 | +842 | +835 | 4.62×10¹⁴ |
| 900 | 3×10¹⁸ | −0.549 | +729 | +759 | +697 | +747 | +740 | 1.39×10¹⁵ |
| 900 | 10¹⁹ | −0.456 | +625 | +655 | +594 | +643 | +637 | 4.62×10¹⁵ |
| 900 | 3×10¹⁹ | −0.370 | +531 | +561 | +499 | +549 | +542 | 1.38×10¹⁶ |
| 900 | 10²⁰ | −0.276 | +427 | +457 | +395 | +445 | +438 | 4.60×10¹⁶ |
| 900 | 3×10²⁰ | −0.189 | +333 | +362 | +301 | +350 | +344 | 1.36×10¹⁷ |
| 900 | 10²¹ | −0.089 | +229 | +257 | +198 | +246 | +241 | 4.39×10¹⁷ |

With four different tenths of the k-points left out of the fit, the mean S at 300 K and 10¹⁹ holes per cm³ is +547.1, +548.0, +547.7 and +547.6.

With electrons, BoltzTraP2's sums give the following, with S in μV/K:

| T (K) | Net doping per cm³ | Fermi level into the band (eV) | S xx | S yy | S zz | Mean S | Mean S in the second model | σ/τ (S/(m s)) |
| --- | --- | --- | --- | --- | --- | --- | --- | --- |
| 300 | 10¹⁷ | −0.167 | −742 | −737 | −622 | −741 | −720 | 2.77×10¹⁵ |
| 300 | 3×10¹⁷ | −0.139 | −648 | −643 | −528 | −646 | −625 | 8.32×10¹⁵ |
| 300 | 10¹⁸ | −0.107 | −544 | −539 | −424 | −542 | −522 | 2.77×10¹⁶ |
| 300 | 3×10¹⁸ | −0.079 | −450 | −445 | −330 | −448 | −427 | 8.31×10¹⁶ |
| 300 | 10¹⁹ | −0.046 | −346 | −341 | −230 | −344 | −325 | 2.76×10¹⁷ |
| 300 | 3×10¹⁹ | −0.014 | −253 | −248 | −146 | −251 | −234 | 8.18×10¹⁷ |
| 300 | 10²⁰ | +0.029 | −154 | −150 | −94 | −153 | −140 | 2.64×10¹⁸ |
| 300 | 3×10²⁰ | +0.096 | −77 | −78 | −31 | −78 | −72 | 7.38×10¹⁸ |
| 300 | 10²¹ | +0.282 | −23 | −25 | −59 | −26 | −18 | 2.37×10¹⁹ |
| 600 | 10¹⁷ | −0.378 | −810 | −810 | −733 | −811 | −797 | 2.56×10¹⁵ |
| 600 | 3×10¹⁷ | −0.321 | −715 | −715 | −639 | −716 | −702 | 7.69×10¹⁵ |
| 600 | 10¹⁸ | −0.259 | −612 | −611 | −535 | −613 | −599 | 2.56×10¹⁶ |
| 600 | 3×10¹⁸ | −0.202 | −517 | −517 | −441 | −518 | −504 | 7.69×10¹⁶ |
| 600 | 10¹⁹ | −0.138 | −413 | −413 | −339 | −414 | −401 | 2.56×10¹⁷ |
| 600 | 3×10¹⁹ | −0.079 | −319 | −319 | −248 | −320 | −307 | 7.64×10¹⁷ |
| 600 | 10²⁰ | −0.006 | −217 | −218 | −159 | −219 | −207 | 2.51×10¹⁸ |
| 600 | 3×10²⁰ | +0.084 | −128 | −132 | −91 | −132 | −122 | 7.31×10¹⁸ |
| 600 | 10²¹ | +0.276 | −47 | −48 | −82 | −52 | −31 | 2.30×10¹⁹ |
| 900 | 10¹⁷ | −0.605 | −847 | −849 | −801 | −850 | −835 | 2.46×10¹⁵ |
| 900 | 3×10¹⁷ | −0.519 | −753 | −754 | −707 | −756 | −740 | 7.37×10¹⁵ |
| 900 | 10¹⁸ | −0.426 | −649 | −651 | −603 | −652 | −636 | 2.46×10¹⁶ |
| 900 | 3×10¹⁸ | −0.340 | −554 | −556 | −509 | −557 | −542 | 7.37×10¹⁶ |
| 900 | 10¹⁹ | −0.246 | −450 | −452 | −406 | −454 | −438 | 2.45×10¹⁷ |
| 900 | 3×10¹⁹ | −0.158 | −356 | −358 | −314 | −359 | −344 | 7.34×10¹⁷ |
| 900 | 10²⁰ | −0.055 | −253 | −255 | −220 | −256 | −241 | 2.43×10¹⁸ |
| 900 | 3×10²⁰ | +0.060 | −161 | −164 | −150 | −165 | −149 | 7.12×10¹⁸ |
| 900 | 10²¹ | +0.265 | −70 | −66 | −98 | −73 | −46 | 2.18×10¹⁹ |

With four different tenths of the k-points left out of the fit, the mean S at 300 K and 10¹⁹ electrons per cm³ is −344.3, −351.3, −346.9 and −345.8.

### Limits

The error bar on a Seebeck coefficient from the bands alone is its largest change when a tenth of the k-points is left out of the fit. That covers the sampling alone, and not the functional or the model. Along [0 0 1] the electrons' mass is over 3, so their motion that way would be by hopping, and band transport's values along it aren't to be believed. Spin–orbit coupling is left out of S112, though heavy elements make up much of a band edge in the run that relaxed the cell, so that side's mass is uncertain. No power factor is given for holes. The holes' conductivity mass is over 3 electron masses, so they would go only about an atomic spacing between collisions, and band transport doesn't describe them. No power factor is given for electrons. It would need the static permittivity and the elastic constants of this cell from DFT. The holes are so heavy that they may hop, and the Seebeck coefficient of a band then doesn't apply. The bands are taken as rigid, and as they are at 0 K. Whether the crystal can be doped so far, or survives these temperatures, isn't decided here.
